# Isotope shifts of the vibrations: Al5N3P2O12, polymorph S1

The nominal charges in Al5N3P2O12 are Al +3, N +5, P -3 and O -2.

The modes are from r²SCAN+rVV10, in our DFT code.

Changing an isotope changes the masses and leaves the force constants alone, so the shifts show which atoms each line belongs to. The dynamical matrix was built again from the force constants that were calculated for the vibrations at Γ, with each of the elements below in turn given another mass, and modes were paired by the overlap of their eigenvectors. A star marks a pair whose squared overlap is under 0.7, where the new mass mixes neighbouring modes and the shift means little. The masses are physical constants.

| Element | Usual mass (amu) | Substituted mass (amu) |
| --- | --- | --- |
| N | 14.007 | 15.000 |
| O | 15.999 | 17.999 |

| cm⁻¹ | Symmetry | N's share (%), and shift with ¹⁵N (cm⁻¹) | O's share (%), and shift with ¹⁸O (cm⁻¹) |
| --- | --- | --- | --- |
| 56.7 | A | 92, -1.76 | 5, -0.19 |
| 68.1 | A | 78, -1.82 | 15, -0.68 |
| 81.7 | A | 53, -1.47 | 33, -1.59 |
| 91.6 | A | 12, -0.40 | 64, -3.50 |
| 102.5 | A | 41, -1.78 | 41, -3.01 |
| 104.7 | A | 28, -0.88 | 51, -2.93 |
| 111.0 | A | 31, -1.28 | 51, -3.51 |
| 113.3 | A | 45, -1.64 | 34, -2.25 |
| 115.4 | A | 55, -2.22 | 33, -2.43 |
| 118.5 | A | 16, -0.55 | 49, -3.24 |
| 127.1 | A | 70, -3.17 | 19, -1.68 |
| 130.4 | A | 26, -1.34 | 53, -4.26 |
| 134.3 | A | 48, -1.94 | 36, -2.49 |
| 139.5 | A | 64, -3.00 | 29, -2.54 |
| 143.7 | A | 62, -3.11 | 24, -2.48 |
| 148.6 | A | 19, -0.85 | 47, -3.79 |
| 151.8 | A | 49, -2.56 | 38, -3.54 |
| 158.5 | A | 27, -1.44 | 51, -4.58 |
| 160.6 | A | 17, -0.93 | 52, -4.90 |
| 166.8 | A | 21, -1.37 | 54, -5.33 |
| 174.1 | A | 42, -2.65 | 37, -3.95 |
| 176.6 | A | 56, -3.16 | 24, -2.44 |
| 182.2 | A | 65, -4.17 | 20, -1.20* |
| 184.1 | A | 42, -3.15 | 40, -6.16* |
| 187.2 | A | 43, -2.03 | 34, -3.18 |
| 192.0 | A | 31, -1.83 | 38, -4.27 |
| 197.5 | A | 31, -2.19 | 47, -5.60 |
| 199.8 | A | 11, -0.62 | 48, -5.53 |
| 206.1 | A | 5, -0.32 | 65, -8.02 |
| 210.7 | A | 2, -0.12 | 71, -8.65 |
| 215.3 | A | 27, -2.23 | 47, -5.79 |
| 221.3 | A | 33, -2.34 | 45, -4.66* |
| 222.4 | A | 13, -0.63 | 61, -9.11* |
| 234.7 | A | 11, -0.96 | 63, -8.66 |
| 242.6 | A | 6, -0.50 | 76, -10.74 |
| 245.6 | A | 9, -0.88 | 62, -8.75 |
| 248.9 | A | 14, -1.21 | 53, -7.97 |
| 254.5 | A | 10, -0.96 | 58, -7.82* |
| 255.3 | A | 8, -0.47 | 65, -10.63* |
| 263.3 | A | 13, -1.26 | 51, -8.07 |
| 266.0 | A | 13, -1.03 | 44, -7.12 |
| 278.7 | A | 5, -0.50 | 60, -10.37 |
| 283.4 | A | 6, -0.63 | 53, -10.00* |
| 284.2 | A | 3, -0.26 | 57, -8.61* |
| 285.8 | A | 8, -0.63 | 53, -7.85* |
| 299.1 | A | 13, -1.82 | 50, -8.95 |
| 305.3 | A | 7, -1.16 | 61, -10.53 |
| 309.2 | A | 26, -2.03 | 39, -6.90 |
| 314.0 | A | 44, -3.99 | 36, -6.18 |
| 324.0 | A | 1, -0.10 | 57, -10.59 |
| 335.4 | A | 3, -0.24 | 65, -13.14 |
| 343.8 | A | 3, -0.26 | 64, -12.70 |
| 349.6 | A | 1, -0.07 | 55, -12.43 |
| 353.7 | A | 1, -0.10 | 65, -13.16 |
| 356.4 | A | 1, -0.09 | 56, -11.71 |
| 369.3 | A | 1, -0.15 | 50, -10.82 |
| 378.8 | A | 1, -0.15 | 71, -15.62 |
| 381.0 | A | 1, -0.08 | 60, -13.31 |
| 391.5 | A | 1, -0.15 | 76, -17.12 |
| 396.9 | A | 1, -0.12 | 68, -15.69 |
| 400.7 | A | 0, -0.02 | 50, -11.26 |
| 410.9 | A | 0, -0.01 | 70, -16.41 |
| 420.9 | A | 0, -0.05 | 58, -14.60 |
| 426.6 | A | 0, -0.04 | 72, -17.10 |
| 436.7 | A | 1, -0.09 | 67, -17.09 |
| 438.4 | A | 0, -0.04 | 77, -19.70 |
| 448.8 | A | 0, -0.04 | 72, -20.09 |
| 450.9 | A | 1, -0.09 | 72, -17.64 |
| 466.2 | A | 0, -0.02 | 60, -17.49* |
| 468.1 | A | 0, -0.04 | 67, -17.27* |
| 472.2 | A | 0, -0.03 | 58, -16.05 |
| 487.2 | A | 0, -0.03 | 68, -19.81 |
| 489.2 | A | 0, -0.02 | 66, -18.80 |
| 504.1 | A | 0, -0.01 | 67, -19.46 |
| 506.2 | A | 0, -0.04 | 59, -17.51 |
| 517.9 | A | 0, -0.06 | 66, -20.28 |
| 520.8 | A | 0, -0.04 | 60, -18.37 |
| 529.2 | A | 0, -0.01 | 46, -16.40 |
| 538.3 | A | 0, -0.02 | 57, -17.79 |
| 538.5 | A | 0, -0.01 | 48, -15.23 |
| 554.0 | A | 0, -0.02 | 53, -15.48 |
| 568.9 | A | 0, -0.03 | 66, -22.32 |
| 569.8 | A | 0, -0.03 | 56, -17.42 |
| 575.6 | A | 0, -0.04 | 41, -13.58 |
| 581.5 | A | 0, -0.07 | 62, -19.80 |
| 594.9 | A | 0, -0.01 | 46, -16.31 |
| 602.1 | A | 0, -0.05 | 57, -19.02 |
| 612.2 | A | 0, -0.02 | 53, -17.16 |
| 631.3 | A | 0, -0.01 | 57, -20.20 |
| 643.2 | A | 0, -0.01 | 42, -16.04 |
| 656.9 | A | 0, -0.01 | 51, -20.28 |
| 663.2 | A | 0, -0.01 | 45, -17.66 |
| 669.8 | A | 0, -0.01 | 52, -20.10 |
| 675.8 | A | 0, -0.02 | 39, -12.55* |
| 679.6 | A | 0, 0.00 | 53, -21.58* |
| 683.4 | A | 0, 0.00 | 48, -22.42* |
| 692.4 | A | 0, 0.00 | 49, -16.92* |
| 699.4 | A | 0, -0.01 | 42, -14.95* |
| 706.3 | A | 0, 0.00 | 61, -25.68* |
| 709.0 | A | 0, 0.00 | 51, -19.45 |
| 722.1 | A | 0, 0.00 | 58, -21.37 |
| 741.2 | A | 0, 0.00 | 63, -26.21 |
| 753.3 | A | 0, 0.00 | 48, -20.65 |
| 765.0 | A | 0, 0.00 | 52, -24.55* |
| 771.0 | A | 0, 0.00 | 64, -23.43* |
| 838.4 | A | 0, 0.00 | 77, -36.63 |
| 857.5 | A | 0, 0.00 | 78, -38.71* |
| 860.6 | A | 0, 0.00 | 83, -39.88* |
| 877.2 | A | 0, 0.00 | 76, -37.12 |
| 897.5 | A | 0, 0.00 | 78, -39.42 |
| 921.2 | A | 0, 0.00 | 71, -36.68 |
| 944.5 | A | 0, 0.00 | 81, -43.51 |
| 963.2 | A | 0, 0.00 | 78, -42.37 |
| 1037.0 | A | 0, -0.01 | 76, -44.94 |
| 1059.4 | A | 0, 0.00 | 77, -46.64 |
| 1080.7 | A | 0, -0.01 | 83, -52.05 |
| 1082.7 | A | 0, -0.01 | 83, -51.45 |
| 1095.8 | A | 0, -0.01 | 69, -40.04 |
| 1097.5 | A | 0, 0.00 | 78, -52.91* |
| 1108.9 | A | 0, 0.00 | 72, -44.16 |
| 1121.5 | A | 0, 0.00 | 73, -43.95 |
| 1136.7 | A | 0, 0.00 | 69, -43.74 |
| 1143.5 | A | 0, -0.01 | 65, -41.27 |
| 1151.6 | A | 0, 0.00 | 70, -44.37 |
| 1181.1 | A | 0, 0.00 | 72, -47.22 |
| 1188.1 | A | 0, 0.00 | 63, -41.62 |
| 2403.7 | A | 100, -80.93 | 0, 0.00 |
| 2403.9 | A | 100, -80.94 | 0, 0.00 |
| 2429.6 | A | 100, -81.80 | 0, 0.00 |

For a small change of mass, or a mode that the element dominates, and unless the mode mixes with a near one of its own symmetry, a shift is close to ω[√(1 − s(1 − m/m′)) − 1], where m and m′ are the two masses and s is the element's share of the kinetic energy. That is exact for a diatomic molecule, and for any mode to first order in the change of mass. For the mode at 2430 cm⁻¹ (A) with ¹⁵N that is 2429.6 × [√(1 − 1.000 × 0.0662) − 1] = -81.80 cm⁻¹, against -81.80 from the whole matrix. The shifts are harmonic, and leave out the change of volume and the disorder of a mixture of isotopes.

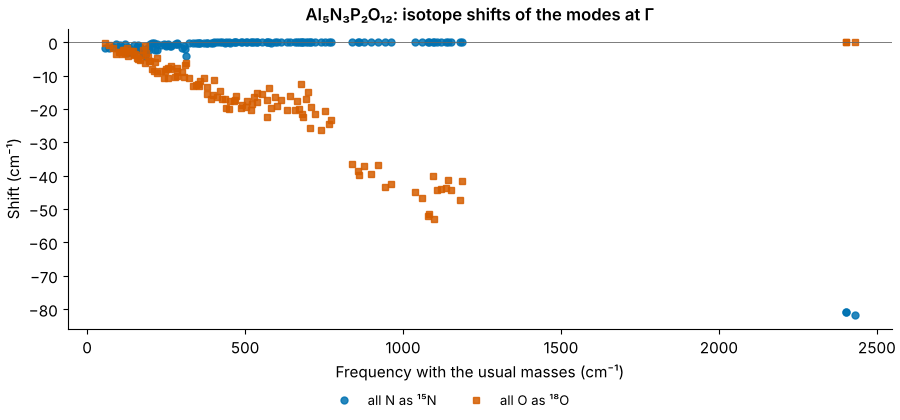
How far each real mode at Γ of polymorph S1 of Al5N3P2O12 moves when all atoms of one element are given another isotope's mass.
